# Optical properties: Na3Li3In3Ga3Cu4C4, polymorph S1

The nominal charges in Na3Li3In3Ga3Cu4C4 are Na +1, Li +1, In +1, Ga +1, Cu +1 and C -4.

It is one ordered structure, in space group P1.

### Set-up

The cell has 60 atoms, and these vectors in Å, which fix the axes x, y and z and all fractional coordinates: a₁ = (6.3019, -0.0209, 0.0099); a₂ = (-1.8530, 9.1063, -0.0105); a₃ = (-2.1891, -1.1222, 17.4803). The ground state is that of r²SCAN+rVV10 in VASP, at 600 eV on a 6×4×2 mesh, with 504 valence electrons.

```
       N       E                     dE             d eps       ncg     rms          rms(c)
DAV:   1    -0.613665777638E+03   -0.61367E+03   -0.13122E+01 27936   0.333E+01    0.135E+01
DAV:   2    -0.613175272147E+03    0.49051E+00   -0.14217E+01 29328   0.468E+01    0.105E+01
DAV:   3    -0.612157269780E+03    0.10180E+01   -0.36247E+00 28848   0.315E+01    0.273E+00
DAV:   4    -0.612201967033E+03   -0.44697E-01   -0.10139E+00 32800   0.900E+00    0.245E+00
DAV:   5    -0.612224950440E+03   -0.22983E-01   -0.28266E-01 33848   0.393E+00    0.194E+00
DAV:   6    -0.612227445831E+03   -0.24954E-02   -0.63033E-02 31664   0.290E+00    0.120E+00
DAV:   7    -0.612230440334E+03   -0.29945E-02   -0.32043E-02 31120   0.223E+00    0.685E-01
DAV:   8    -0.612229300948E+03    0.11394E-02   -0.15428E-02 28664   0.168E+00    0.329E-01
DAV:   9    -0.612229438952E+03   -0.13800E-03   -0.55685E-03 30648   0.685E-01    0.246E-01
DAV:  10    -0.612229512647E+03   -0.73695E-04   -0.18292E-03 31784   0.383E-01    0.209E-01
DAV:  11    -0.612229438797E+03    0.73850E-04   -0.47431E-04 27216   0.172E-01    0.146E-01
DAV:  12    -0.612229298536E+03    0.14026E-03   -0.22483E-04 20456   0.215E-01    0.672E-02
DAV:  13    -0.612229303685E+03   -0.51494E-05   -0.32909E-05 13232   0.115E-01
   1 F= -.61222930E+03 E0= -.61220563E+03  d E =-.473446E-01
```

Its density was then held while many empty bands were found on other meshes. ε₂ is the sum of the squared dipoles of all the vertical transitions at each energy, broadened by Gaussians of 0.2 eV, and ε₁ follows from it by the Kramers–Kronig relation. This treats electrons and holes as independent, so it has no excitons, no local fields and no transitions that need a phonon. These are the optical run's main settings.

```
ENCUT = 600
NBANDS = 533
ISMEAR = 0
SIGMA = 0.2
METAGGA = R2SCAN
LUSE_VDW = True
BPARAM = 11.95
CPARAM = 0.0093
ICHARG = 11
LOPTICS = True
OMEGAMAX = 120
NEDOS = 12001
CSHIFT = 0.01
```

### Convergence

Bands cross the Fermi level, so there is no gap, and the free electrons screen light with a plasma energy ωp, which their velocities at the Fermi level set. The run has no spin. Magnetic order or a larger cell, which it doesn't allow, could open a gap. A run is complete up to its top band's lowest level, measured from the Fermi level, and VASP rounds the number of bands up to suit its processors.

On the 2×2×2 mesh VASP gives this tensor of ωp², in eV²:

```
 plasma frequency squared (from intraband transitions)
       0.000       0.000       0.000
       0.000       0.000       0.000
       0.000       0.000       0.000
```

On the 3×2×2 mesh VASP gives this tensor of ωp², in eV²:

```
 plasma frequency squared (from intraband transitions)
      13.805       0.195       0.025
       0.195       3.698      -0.005
       0.025      -0.005       0.001
```

On the 4×3×2 mesh VASP gives this tensor of ωp², in eV²:

```
 plasma frequency squared (from intraband transitions)
       2.325       0.469       0.000
       0.469       2.594      -0.003
       0.000      -0.003       0.002
```

| Mesh | Distinct points | Bands | Complete to (eV) | ωp² along x (eV²) | Along y | Along z |
| --- | --- | --- | --- | --- | --- | --- |
| 2×2×2 | 8 | 544 | 22.03 | 0.00 | 0.00 | 0.00 |
| 3×2×2 | 8 | 544 | 22.15 | 13.80 | 3.70 | 0.00 |
| 4×3×2 | 14 | 544 | 22.09 | 2.33 | 2.59 | 0.00 |

A metal's sums are rough, so the meshes are averaged. Symmetry cancels the velocity at every point of the 2×2×2 mesh, so its ωp² is left out of the mean, and it takes the others'. The free electrons add −ωp² / (ω (ω + iγ)) to the tensor, with an assumed damping γ of 0.1 eV. VASP's mean ωp² is 3.737 eV², whose root is 1.93 eV. That is rough, and its filling is smeared by 0.2 eV. The calculation of the carriers, which interpolates the bands to a far denser mesh, gave principal plasma energies of 0.057, 1.616 and 2.515 eV. Those are used from here on, along their own axes: 0.057 eV along (0.00, 0.00, 1.00), 1.616 eV along (-0.24, 0.97, 0.00) and 2.515 eV along (0.97, 0.24, 0.00).

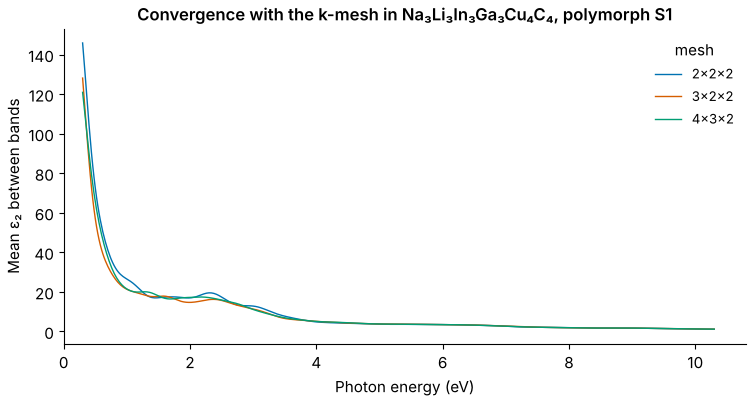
The mean ε₂ of transitions between bands on each k-mesh, as calculated, with no shift and no further smoothing.

### The spectrum

 These are rows of VASP's imaginary part, every 0.1 eV and then every 0.5, on the 4×3×2 mesh, which has only the transitions between bands.

```
  frequency dependent IMAGINARY DIELECTRIC FUNCTION (independent particle, no local field effects) density-density
     E(ev)      X         Y         Z
    0.100000  169.978956  121.234013    0.262319
    0.200000  237.151305  169.057205    0.576013
    0.300000  206.141371  155.777736    0.930316
    0.400000  147.273223  122.977848    1.207222
    0.500000  104.876670   90.713579    1.347128
    0.600000   79.506465   65.928299    1.499295
    0.700000   60.744746   49.587669    1.936969
    0.800000   45.794303   39.419736    2.857254
    0.900000   35.451104   33.305984    4.188560
    1.000000   29.135698   29.571270    5.732082
    1.100000   25.546855   27.252611    7.629299
    1.200000   23.720502   26.013917   10.087123
    1.300000   22.656102   25.027707   12.479244
    1.400000   21.111484   23.043489   14.019731
    1.500000   18.797400   19.973359   15.145475
    1.600000   16.480763   16.918712   16.904429
    1.700000   14.937747   14.929197   19.431324
    1.800000   14.274990   14.038729   21.898522
    1.900000   13.949847   13.448505   23.800832
    2.000000   13.478272   12.750711   25.454929
    2.100000   12.900280   12.161743   27.060606
    2.200000   12.270490   11.784059   28.179685
    2.300000   11.470630   11.442641   28.460084
    2.400000   10.726709   10.997968   27.988377
    2.500000   10.342083   10.449846   26.902359
    2.600000   10.200759    9.851113   25.561406
    2.700000    9.981440    9.233267   24.221887
    2.800000    9.491782    8.609755   22.450288
    2.900000    8.790598    8.034715   20.089312
    3.000000    8.049377    7.576246   17.720646
    3.100000    7.350131    7.214795   15.717686
    3.200000    6.712598    6.869381   13.979103
    3.300000    6.216811    6.476880   12.329892
    3.400000    5.944295    6.039532   10.698507
    3.500000    5.821350    5.646346    9.239130
    3.600000    5.681949    5.350073    8.199903
    3.700000    5.462188    5.088773    7.542583
    3.800000    5.190572    4.823206    7.025137
    3.900000    4.882377    4.592525    6.562345
    4.000000    4.569697    4.420375    6.208996
    4.100000    4.337643    4.306042    5.986336
    4.200000    4.220518    4.235957    5.850140
    4.300000    4.135717    4.172173    5.723511
    4.400000    4.002982    4.090916    5.545262
    4.500000    3.842259    3.987950    5.298149
    4.600000    3.707714    3.875874    5.013100
    4.700000    3.621701    3.791302    4.733374
    4.800000    3.572494    3.744980    4.475383
    4.900000    3.542393    3.705258    4.255868
    5.000000    3.542455    3.648956    4.101115
    5.100000    3.582086    3.574487    4.006586
    5.200000    3.634358    3.486072    3.937312
    5.300000    3.668336    3.400440    3.851644
    5.400000    3.693110    3.347921    3.716441
    5.500000    3.745656    3.355634    3.548117
    5.600000    3.818983    3.411633    3.404088
    5.700000    3.851838    3.460710    3.308796
    5.800000    3.828754    3.474582    3.251741
    5.900000    3.814415    3.471014    3.216160
    6.000000    3.847451    3.453551    3.171355
    6.100000    3.883167    3.413069    3.100889
    6.200000    3.869112    3.365897    3.023727
    6.300000    3.802346    3.334098    2.958602
    6.400000    3.700187    3.303918    2.895724
    6.500000    3.580495    3.239651    2.820732
    6.600000    3.464812    3.135278    2.744177
    6.700000    3.356427    3.013865    2.675374
    6.800000    3.240443    2.890304    2.596003
    6.900000    3.107012    2.764920    2.492216
    7.000000    2.952990    2.634509    2.380090
    7.100000    2.786135    2.498677    2.279142
    7.200000    2.632593    2.367543    2.196375
    7.300000    2.507721    2.254729    2.135218
    7.400000    2.394738    2.163782    2.090831
    7.500000    2.281128    2.091871    2.053545
    7.600000    2.180973    2.037363    2.020280
    7.700000    2.108735    2.002776    1.985932
    7.800000    2.060870    1.989657    1.941709
    7.900000    2.022203    1.987996    1.887465
    8.000000    1.977164    1.979081    1.832438
    8.100000    1.915560    1.947781    1.784456
    8.200000    1.839671    1.892011    1.742466
    8.300000    1.766936    1.824983    1.705632
    8.400000    1.712843    1.771638    1.683217
    8.500000    1.680571    1.756681    1.680027
    8.600000    1.667363    1.780682    1.686815
    8.700000    1.662686    1.815341    1.694471
    8.800000    1.652134    1.837456    1.699263
    8.900000    1.629324    1.846972    1.693712
    9.000000    1.591497    1.844027    1.674727
    9.100000    1.537397    1.822760    1.649639
    9.200000    1.478910    1.787544    1.615909
    9.300000    1.431086    1.745140    1.564738
    9.400000    1.390952    1.689367    1.505943
    9.500000    1.349029    1.618057    1.460025
    9.600000    1.308839    1.544647    1.430630
    9.700000    1.280043    1.479260    1.401276
    9.800000    1.264064    1.424561    1.358375
    9.900000    1.251406    1.382730    1.303087
   10.000000    1.230233    1.349677    1.244077
   10.100000    1.199626    1.313673    1.190247
   10.200000    1.170106    1.266225    1.144605
   10.300000    1.148698    1.212317    1.108226
   10.500000    1.113009    1.141196    1.081438
   11.000000    0.979168    1.003509    1.051520
   11.500000    0.931942    0.936670    0.951040
   12.000000    0.877652    0.881735    0.860208
   12.500000    0.771690    0.795937    0.724473
   13.000000    0.635773    0.691908    0.661726
   13.500000    0.561537    0.611013    0.588256
   14.000000    0.530457    0.560371    0.551301
   14.500000    0.489609    0.491627    0.519730
   15.000000    0.498658    0.475944    0.504770
   15.500000    0.503073    0.502788    0.530729
   16.000000    0.487658    0.484049    0.506765
   16.500000    0.464744    0.444915    0.484675
   17.000000    0.433239    0.412213    0.455557
   17.500000    0.419838    0.394889    0.450215
   18.000000    0.402056    0.393491    0.440037
   18.500000    0.395191    0.392294    0.435308
   19.000000    0.383348    0.398406    0.424090
   19.500000    0.363117    0.389346    0.396485
   20.000000    0.372837    0.381379    0.401904
   20.500000    0.374707    0.383525    0.389917
   21.000000    0.354557    0.356021    0.357609
   21.500000    0.350038    0.343512    0.343767
   22.000000    0.349950    0.337544    0.345702
```

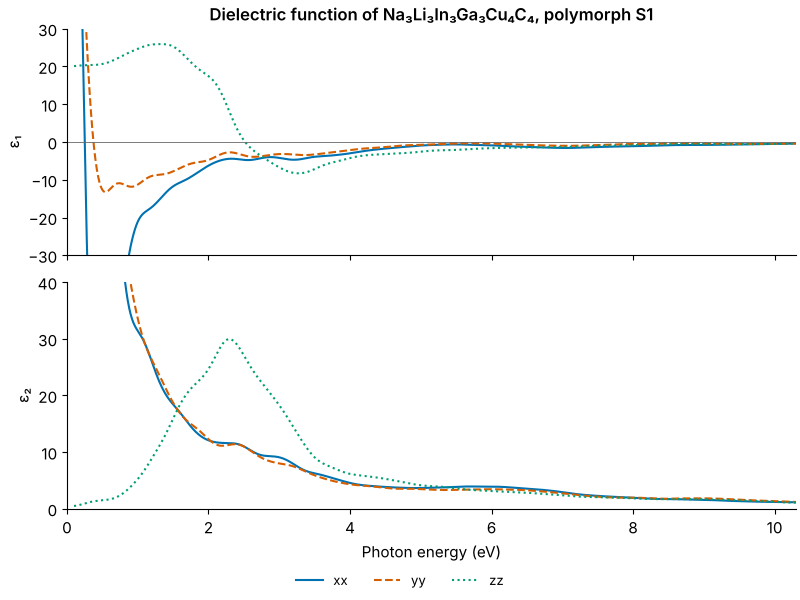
The real (top) and imaginary (bottom) diagonal parts of the dielectric tensor from independent transitions in r²SCAN+rVV10, with the free electrons' term. It is drawn from 0.1 eV, with the scales cut.

The table gives the tensor that results, in the axes above, each value as a mean over 0.02 eV. The complex index is n + ik = √ε, the absorption coefficient is α = 4πk/λ, and the reflectance face on is |(√ε − 1)/(√ε + 1)|². In the table n, k and α are those of the mean of the tensor's diagonal, and R is the mean over its three principal polarisations.

| Energy (eV) | ε₁ xx | ε₁ yy | ε₁ zz | ε₂ xx | ε₂ yy | ε₂ zz | n | k | α (1/µm) | R (%) |
| --- | --- | --- | --- | --- | --- | --- | --- | --- | --- | --- |
| 0.2 | 47.92 | 59.28 | 20.25 | 364.12 | 177.44 | 0.74 | 10.681 | 8.462 | 17.15 | 68.3 |
| 0.3 | -40.39 | 19.57 | 20.33 | 277.67 | 145.96 | 1.09 | 8.409 | 8.418 | 25.60 | 68.1 |
| 0.4 | -76.50 | -4.27 | 20.40 | 182.22 | 111.69 | 1.35 | 6.338 | 7.765 | 31.48 | 67.7 |
| 0.5 | -71.78 | -12.67 | 20.65 | 117.47 | 83.50 | 1.49 | 4.974 | 6.783 | 34.38 | 67.0 |
| 0.6 | -59.73 | -12.64 | 21.18 | 81.50 | 64.48 | 1.65 | 4.185 | 5.880 | 35.76 | 66.1 |
| 0.7 | -49.32 | -11.06 | 22.00 | 58.22 | 53.66 | 2.03 | 3.693 | 5.141 | 36.48 | 65.4 |
| 0.8 | -38.14 | -11.22 | 22.95 | 42.37 | 46.47 | 2.78 | 3.390 | 4.505 | 36.53 | 64.7 |
| 0.9 | -27.63 | -11.85 | 23.85 | 34.33 | 39.70 | 3.88 | 3.262 | 3.981 | 36.31 | 63.6 |
| 1.0 | -21.14 | -11.30 | 24.66 | 31.41 | 33.58 | 5.23 | 3.237 | 3.616 | 36.65 | 62.3 |
| 1.1 | -18.61 | -9.96 | 25.37 | 29.20 | 29.16 | 6.90 | 3.218 | 3.380 | 37.68 | 61.5 |
| 1.2 | -17.25 | -8.99 | 25.79 | 25.93 | 26.23 | 8.88 | 3.178 | 3.202 | 38.94 | 61.1 |
| 1.3 | -15.42 | -8.70 | 25.91 | 22.59 | 23.73 | 10.97 | 3.138 | 3.042 | 40.08 | 60.7 |
| 1.4 | -13.38 | -8.43 | 25.84 | 20.10 | 21.11 | 13.26 | 3.127 | 2.904 | 41.21 | 60.1 |
| 1.5 | -11.75 | -7.79 | 25.28 | 18.42 | 18.72 | 15.89 | 3.138 | 2.817 | 42.82 | 59.4 |
| 1.6 | -10.72 | -6.92 | 23.94 | 16.94 | 16.83 | 18.44 | 3.133 | 2.777 | 45.04 | 58.8 |
| 1.7 | -9.81 | -6.07 | 22.09 | 15.32 | 15.48 | 20.42 | 3.104 | 2.750 | 47.39 | 58.0 |
| 1.8 | -8.66 | -5.52 | 20.25 | 13.82 | 14.50 | 21.82 | 3.071 | 2.721 | 49.65 | 57.2 |
| 1.9 | -7.41 | -5.24 | 18.76 | 12.74 | 13.46 | 23.03 | 3.047 | 2.692 | 51.85 | 56.3 |
| 2.0 | -6.27 | -4.77 | 17.44 | 12.07 | 12.28 | 24.66 | 3.051 | 2.678 | 54.28 | 55.3 |
| 2.1 | -5.35 | -3.93 | 15.52 | 11.74 | 11.38 | 26.93 | 3.073 | 2.714 | 57.77 | 54.3 |
| 2.2 | -4.73 | -3.09 | 12.22 | 11.61 | 11.11 | 29.11 | 3.066 | 2.817 | 62.82 | 53.6 |
| 2.3 | -4.45 | -2.74 | 7.82 | 11.58 | 11.29 | 29.94 | 2.985 | 2.949 | 68.75 | 53.6 |
| 2.4 | -4.52 | -3.02 | 3.59 | 11.46 | 11.38 | 29.01 | 2.830 | 3.054 | 74.28 | 54.2 |
| 2.5 | -4.74 | -3.56 | 0.42 | 11.00 | 10.99 | 27.06 | 2.640 | 3.097 | 78.49 | 54.9 |
| 2.6 | -4.76 | -3.90 | -1.67 | 10.27 | 10.20 | 24.95 | 2.458 | 3.080 | 81.17 | 55.0 |
| 2.7 | -4.46 | -3.88 | -3.15 | 9.64 | 9.35 | 23.12 | 2.315 | 3.032 | 82.96 | 54.7 |
| 2.8 | -4.11 | -3.64 | -4.43 | 9.34 | 8.70 | 21.51 | 2.206 | 2.988 | 84.78 | 54.1 |
| 2.9 | -4.01 | -3.38 | -5.62 | 9.25 | 8.27 | 19.94 | 2.107 | 2.963 | 87.08 | 53.8 |
| 3.0 | -4.22 | -3.21 | -6.72 | 9.08 | 8.00 | 18.27 | 1.997 | 2.950 | 89.71 | 54.1 |
| 3.1 | -4.54 | -3.20 | -7.63 | 8.62 | 7.79 | 16.42 | 1.866 | 2.933 | 92.16 | 54.7 |
| 3.2 | -4.71 | -3.35 | -8.18 | 7.90 | 7.47 | 14.42 | 1.717 | 2.891 | 93.78 | 55.4 |
| 3.3 | -4.57 | -3.47 | -8.29 | 7.14 | 6.98 | 12.39 | 1.571 | 2.813 | 94.08 | 55.7 |
| 3.4 | -4.23 | -3.45 | -7.93 | 6.57 | 6.42 | 10.54 | 1.451 | 2.703 | 93.15 | 55.4 |
| 3.5 | -3.92 | -3.30 | -7.18 | 6.25 | 5.90 | 9.07 | 1.368 | 2.583 | 91.65 | 54.5 |
| 3.6 | -3.77 | -3.09 | -6.34 | 5.96 | 5.46 | 8.12 | 1.316 | 2.476 | 90.34 | 53.4 |
| 3.7 | -3.64 | -2.87 | -5.69 | 5.61 | 5.09 | 7.52 | 1.273 | 2.385 | 89.43 | 52.4 |
| 3.8 | -3.47 | -2.62 | -5.21 | 5.24 | 4.78 | 6.99 | 1.233 | 2.300 | 88.58 | 51.4 |
| 3.9 | -3.26 | -2.38 | -4.74 | 4.88 | 4.52 | 6.50 | 1.198 | 2.213 | 87.48 | 50.2 |
| 4.0 | -3.01 | -2.14 | -4.25 | 4.55 | 4.32 | 6.15 | 1.177 | 2.126 | 86.19 | 48.6 |
| 4.1 | -2.70 | -1.92 | -3.85 | 4.30 | 4.16 | 5.95 | 1.172 | 2.049 | 85.13 | 46.9 |
| 4.2 | -2.40 | -1.74 | -3.58 | 4.13 | 4.06 | 5.81 | 1.173 | 1.987 | 84.61 | 45.4 |
| 4.3 | -2.15 | -1.61 | -3.41 | 4.02 | 3.95 | 5.66 | 1.171 | 1.939 | 84.52 | 44.2 |
| 4.4 | -1.94 | -1.49 | -3.30 | 3.92 | 3.82 | 5.48 | 1.163 | 1.896 | 84.54 | 43.2 |
| 4.5 | -1.75 | -1.35 | -3.21 | 3.84 | 3.68 | 5.27 | 1.152 | 1.851 | 84.44 | 42.1 |
| 4.6 | -1.57 | -1.17 | -3.11 | 3.77 | 3.57 | 5.05 | 1.144 | 1.806 | 84.19 | 41.0 |
| 4.7 | -1.41 | -1.00 | -3.02 | 3.72 | 3.52 | 4.82 | 1.140 | 1.763 | 83.97 | 39.9 |
| 4.8 | -1.25 | -0.88 | -2.91 | 3.67 | 3.53 | 4.57 | 1.138 | 1.724 | 83.87 | 39.0 |
| 4.9 | -1.10 | -0.82 | -2.75 | 3.65 | 3.51 | 4.33 | 1.135 | 1.687 | 83.77 | 38.2 |
| 5.0 | -0.96 | -0.77 | -2.57 | 3.65 | 3.46 | 4.14 | 1.137 | 1.650 | 83.64 | 37.3 |
| 5.1 | -0.85 | -0.70 | -2.39 | 3.69 | 3.40 | 4.02 | 1.143 | 1.619 | 83.68 | 36.4 |
| 5.2 | -0.77 | -0.62 | -2.26 | 3.72 | 3.35 | 3.95 | 1.151 | 1.595 | 84.05 | 35.6 |
| 5.3 | -0.71 | -0.53 | -2.20 | 3.75 | 3.32 | 3.87 | 1.157 | 1.576 | 84.68 | 35.1 |
| 5.4 | -0.67 | -0.45 | -2.16 | 3.80 | 3.31 | 3.75 | 1.160 | 1.561 | 85.45 | 34.7 |
| 5.5 | -0.65 | -0.38 | -2.11 | 3.86 | 3.34 | 3.59 | 1.162 | 1.548 | 86.31 | 34.5 |
| 5.6 | -0.69 | -0.36 | -2.00 | 3.91 | 3.38 | 3.44 | 1.162 | 1.539 | 87.34 | 34.3 |
| 5.7 | -0.75 | -0.36 | -1.89 | 3.93 | 3.39 | 3.34 | 1.160 | 1.531 | 88.48 | 34.2 |
| 5.8 | -0.81 | -0.37 | -1.79 | 3.91 | 3.41 | 3.25 | 1.156 | 1.524 | 89.60 | 34.1 |
| 5.9 | -0.84 | -0.39 | -1.71 | 3.89 | 3.43 | 3.18 | 1.153 | 1.519 | 90.84 | 34.0 |
| 6.0 | -0.90 | -0.44 | -1.64 | 3.89 | 3.44 | 3.12 | 1.147 | 1.519 | 92.36 | 34.1 |
| 6.1 | -0.99 | -0.50 | -1.58 | 3.88 | 3.42 | 3.06 | 1.136 | 1.521 | 94.02 | 34.3 |
| 6.2 | -1.09 | -0.55 | -1.53 | 3.82 | 3.39 | 3.01 | 1.120 | 1.522 | 95.62 | 34.6 |
| 6.3 | -1.18 | -0.62 | -1.50 | 3.73 | 3.36 | 2.96 | 1.102 | 1.521 | 97.11 | 34.8 |
| 6.4 | -1.23 | -0.69 | -1.49 | 3.64 | 3.32 | 2.90 | 1.082 | 1.519 | 98.54 | 35.1 |
| 6.5 | -1.29 | -0.77 | -1.47 | 3.56 | 3.26 | 2.82 | 1.059 | 1.517 | 99.91 | 35.5 |
| 6.6 | -1.36 | -0.84 | -1.45 | 3.47 | 3.17 | 2.74 | 1.034 | 1.513 | 101.18 | 35.9 |
| 6.7 | -1.43 | -0.90 | -1.43 | 3.36 | 3.07 | 2.65 | 1.006 | 1.506 | 102.25 | 36.2 |
| 6.8 | -1.49 | -0.95 | -1.41 | 3.24 | 2.96 | 2.56 | 0.976 | 1.496 | 103.10 | 36.6 |
| 6.9 | -1.55 | -0.99 | -1.38 | 3.10 | 2.84 | 2.47 | 0.945 | 1.483 | 103.72 | 36.9 |
| 7.0 | -1.58 | -1.02 | -1.35 | 2.93 | 2.71 | 2.36 | 0.911 | 1.465 | 103.96 | 37.2 |
| 7.1 | -1.58 | -1.02 | -1.30 | 2.75 | 2.57 | 2.26 | 0.878 | 1.439 | 103.55 | 37.3 |
| 7.2 | -1.53 | -0.99 | -1.22 | 2.59 | 2.44 | 2.16 | 0.852 | 1.405 | 102.56 | 36.9 |
| 7.3 | -1.47 | -0.95 | -1.13 | 2.46 | 2.32 | 2.10 | 0.836 | 1.371 | 101.45 | 36.3 |
| 7.4 | -1.40 | -0.89 | -1.06 | 2.35 | 2.21 | 2.07 | 0.825 | 1.340 | 100.54 | 35.6 |
| 7.5 | -1.34 | -0.83 | -1.00 | 2.27 | 2.13 | 2.04 | 0.817 | 1.313 | 99.83 | 34.9 |
| 7.6 | -1.28 | -0.76 | -0.96 | 2.19 | 2.05 | 2.02 | 0.810 | 1.288 | 99.20 | 34.3 |
| 7.7 | -1.23 | -0.68 | -0.94 | 2.13 | 2.00 | 1.99 | 0.806 | 1.265 | 98.70 | 33.6 |
| 7.8 | -1.19 | -0.61 | -0.92 | 2.07 | 1.97 | 1.94 | 0.801 | 1.245 | 98.44 | 33.1 |
| 7.9 | -1.16 | -0.57 | -0.90 | 2.00 | 1.97 | 1.88 | 0.795 | 1.228 | 98.29 | 32.8 |
| 8.0 | -1.13 | -0.55 | -0.86 | 1.93 | 1.96 | 1.82 | 0.787 | 1.209 | 98.03 | 32.5 |
| 8.1 | -1.08 | -0.54 | -0.80 | 1.85 | 1.93 | 1.77 | 0.779 | 1.189 | 97.63 | 32.1 |
| 8.2 | -1.02 | -0.54 | -0.75 | 1.79 | 1.88 | 1.74 | 0.771 | 1.167 | 97.02 | 31.5 |
| 8.3 | -0.95 | -0.51 | -0.69 | 1.74 | 1.82 | 1.71 | 0.768 | 1.142 | 96.10 | 30.8 |
| 8.4 | -0.89 | -0.45 | -0.63 | 1.71 | 1.77 | 1.70 | 0.772 | 1.118 | 95.22 | 29.8 |
| 8.5 | -0.84 | -0.37 | -0.60 | 1.70 | 1.76 | 1.70 | 0.781 | 1.102 | 94.93 | 28.9 |
| 8.6 | -0.82 | -0.33 | -0.57 | 1.69 | 1.79 | 1.70 | 0.789 | 1.094 | 95.36 | 28.4 |
| 8.7 | -0.80 | -0.32 | -0.56 | 1.66 | 1.82 | 1.70 | 0.792 | 1.090 | 96.14 | 28.2 |
| 8.8 | -0.78 | -0.34 | -0.55 | 1.63 | 1.83 | 1.70 | 0.791 | 1.088 | 97.01 | 28.2 |
| 8.9 | -0.76 | -0.35 | -0.56 | 1.60 | 1.83 | 1.69 | 0.787 | 1.086 | 97.98 | 28.3 |
| 9.0 | -0.76 | -0.38 | -0.57 | 1.58 | 1.83 | 1.67 | 0.780 | 1.086 | 99.09 | 28.5 |
| 9.1 | -0.76 | -0.43 | -0.58 | 1.54 | 1.81 | 1.65 | 0.767 | 1.085 | 100.11 | 28.9 |
| 9.2 | -0.75 | -0.46 | -0.59 | 1.48 | 1.78 | 1.61 | 0.751 | 1.080 | 100.75 | 29.3 |
| 9.3 | -0.73 | -0.50 | -0.60 | 1.42 | 1.73 | 1.57 | 0.735 | 1.071 | 100.94 | 29.5 |
| 9.4 | -0.69 | -0.52 | -0.59 | 1.37 | 1.66 | 1.53 | 0.719 | 1.058 | 100.82 | 29.6 |
| 9.5 | -0.66 | -0.53 | -0.59 | 1.33 | 1.60 | 1.49 | 0.706 | 1.044 | 100.54 | 29.6 |
| 9.6 | -0.63 | -0.52 | -0.59 | 1.29 | 1.54 | 1.45 | 0.694 | 1.030 | 100.18 | 29.5 |
| 9.7 | -0.58 | -0.51 | -0.59 | 1.26 | 1.48 | 1.41 | 0.682 | 1.014 | 99.69 | 29.4 |
| 9.8 | -0.54 | -0.50 | -0.60 | 1.24 | 1.43 | 1.36 | 0.672 | 0.998 | 99.13 | 29.2 |
| 9.9 | -0.52 | -0.48 | -0.59 | 1.23 | 1.38 | 1.29 | 0.661 | 0.982 | 98.55 | 29.0 |
| 10.0 | -0.50 | -0.46 | -0.56 | 1.21 | 1.34 | 1.22 | 0.650 | 0.965 | 97.80 | 28.9 |
| 10.1 | -0.48 | -0.45 | -0.52 | 1.18 | 1.30 | 1.15 | 0.640 | 0.945 | 96.69 | 28.6 |
| 10.2 | -0.45 | -0.44 | -0.45 | 1.15 | 1.25 | 1.11 | 0.634 | 0.922 | 95.28 | 28.0 |
| 10.5 | -0.39 | -0.33 | -0.31 | 1.11 | 1.14 | 1.09 | 0.641 | 0.867 | 92.29 | 25.6 |
| 11.0 | -0.30 | -0.24 | -0.26 | 1.01 | 1.01 | 1.05 | 0.629 | 0.815 | 90.83 | 24.2 |
| 11.5 | -0.24 | -0.12 | -0.22 | 0.92 | 0.93 | 0.95 | 0.618 | 0.755 | 88.05 | 22.5 |
| 12.0 | -0.17 | -0.08 | -0.16 | 0.90 | 0.91 | 0.87 | 0.618 | 0.721 | 87.65 | 21.3 |
| 12.5 | -0.16 | -0.05 | -0.12 | 0.79 | 0.81 | 0.73 | 0.581 | 0.668 | 84.66 | 21.2 |
| 13.0 | -0.10 | -0.02 | -0.01 | 0.64 | 0.71 | 0.67 | 0.562 | 0.600 | 79.05 | 19.8 |
| 13.5 | 0.02 | 0.06 | 0.06 | 0.57 | 0.60 | 0.59 | 0.564 | 0.518 | 70.87 | 16.9 |
| 14.0 | 0.11 | 0.14 | 0.14 | 0.52 | 0.56 | 0.55 | 0.588 | 0.465 | 66.02 | 14.1 |
| 14.5 | 0.20 | 0.21 | 0.22 | 0.48 | 0.48 | 0.51 | 0.610 | 0.402 | 59.13 | 11.4 |
| 15.0 | 0.28 | 0.31 | 0.31 | 0.49 | 0.47 | 0.50 | 0.662 | 0.369 | 56.08 | 8.6 |
| 15.5 | 0.32 | 0.35 | 0.35 | 0.50 | 0.50 | 0.52 | 0.689 | 0.365 | 57.32 | 7.7 |
| 16.0 | 0.33 | 0.36 | 0.37 | 0.50 | 0.48 | 0.51 | 0.693 | 0.357 | 57.90 | 7.4 |
| 16.5 | 0.34 | 0.39 | 0.38 | 0.47 | 0.44 | 0.50 | 0.697 | 0.338 | 56.55 | 6.9 |
| 17.0 | 0.38 | 0.42 | 0.40 | 0.43 | 0.41 | 0.46 | 0.703 | 0.310 | 53.44 | 6.2 |
| 17.5 | 0.41 | 0.46 | 0.43 | 0.42 | 0.40 | 0.45 | 0.721 | 0.294 | 52.10 | 5.4 |
| 18.0 | 0.43 | 0.48 | 0.45 | 0.40 | 0.40 | 0.44 | 0.731 | 0.281 | 51.34 | 4.9 |
| 18.5 | 0.46 | 0.51 | 0.47 | 0.39 | 0.39 | 0.43 | 0.743 | 0.272 | 51.09 | 4.5 |
| 19.0 | 0.49 | 0.54 | 0.48 | 0.38 | 0.39 | 0.42 | 0.755 | 0.261 | 50.31 | 4.1 |
| 19.5 | 0.50 | 0.54 | 0.49 | 0.37 | 0.39 | 0.41 | 0.759 | 0.256 | 50.69 | 3.9 |
| 20.0 | 0.53 | 0.54 | 0.50 | 0.38 | 0.38 | 0.40 | 0.766 | 0.254 | 51.46 | 3.7 |
| 20.5 | 0.52 | 0.54 | 0.50 | 0.37 | 0.38 | 0.38 | 0.762 | 0.246 | 51.20 | 3.7 |
| 21.0 | 0.53 | 0.55 | 0.51 | 0.36 | 0.36 | 0.36 | 0.763 | 0.235 | 50.04 | 3.5 |
| 21.5 | 0.53 | 0.56 | 0.52 | 0.35 | 0.35 | 0.34 | 0.767 | 0.226 | 49.20 | 3.3 |
| 22.0 | 0.53 | 0.55 | 0.53 | 0.35 | 0.34 | 0.34 | 0.766 | 0.223 | 49.76 | 3.3 |

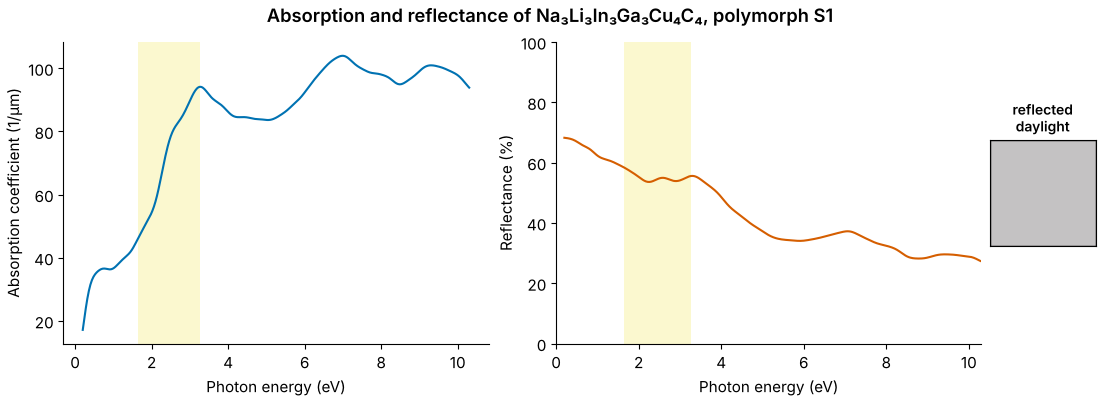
The absorption coefficient of the mean permittivity (left), and the reflectance face on as a mean over polarisations, smoothed by 0.05 eV (middle). Yellow marks the visible range. The square is the colour of reflected daylight.

Reflected daylight has the CIELAB coordinates L* 79, a* 1, b* 0, which is light grey.

### Energy loss and films

A fast electron loses energy in proportion to −Im(1/ε), which peaks at a plasmon, where ε₁ passes through zero. A peak at which ε₁ stays far from zero comes from transitions between bands, and the main plasmon can lie above the range shown. Local fields, which are left out, move such peaks.

A free-standing film of thickness d passes the share |(1 − r²) e^(iδ) / (1 − r² e^(2iδ))|² of the light, with r = (√ε − 1)/(√ε + 1) and δ = 2π √ε d/λ. The table gives it in %, for the mean permittivity.

| Wavelength (nm) | 5 nm | 20 nm | 50 nm |
| --- | --- | --- | --- |
| 193 | 60.7 | 15.9 | 0.9 |
| 248 | 64.0 | 19.9 | 1.8 |
| 355 | 55.3 | 13.0 | 0.9 |
| 405 | 46.8 | 9.8 | 0.7 |
| 486 | 43.4 | 9.4 | 0.9 |
| 589 | 47.9 | 12.8 | 2.5 |
| 656 | 51.5 | 15.1 | 3.4 |
| 1064 | 58.5 | 19.9 | 5.4 |
| 1550 | 57.9 | 19.0 | 4.8 |
| 2500 | 48.4 | 12.7 | 2.9 |

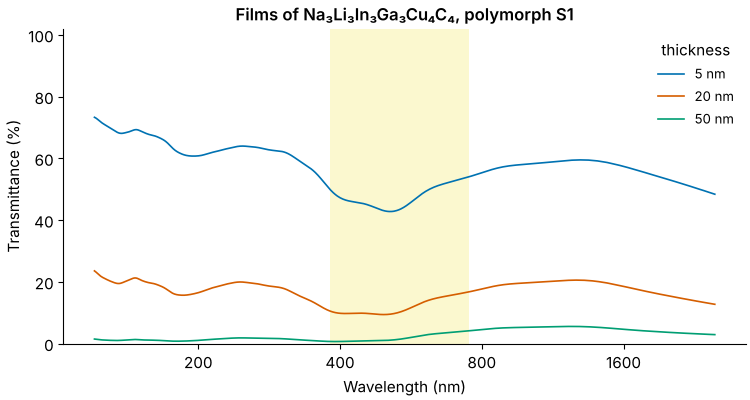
The transmittance of free-standing films of fine grains. Yellow marks the visible range.

### Error bars

Each value was found again on each mesh alone. Its error bar is their standard deviation. The meshes are close to each other, and all have the same count along a₃, so that covers only part of the sampling's error, and not the smearing, the functional or the assumed damping. Every mesh has the carriers' plasma energies, whose own error is left out.

|  | Value | 2×2×2 | 3×2×2 | 4×3×2 | ± |
| --- | --- | --- | --- | --- | --- |
| Reflectance at 193 nm (%) | 35.2 | 36.0 | 34.7 | 35.1 | 0.7 |
| Reflectance at 450 nm (%) | 54.3 | 55.3 | 52.2 | 55.2 | 1.8 |
| Reflectance at 589 nm (%) | 54.2 | 54.2 | 53.7 | 54.9 | 0.6 |
| Reflectance at 1550 nm (%) | 64.7 | 64.6 | 64.9 | 64.7 | 0.1 |

### Limits

n, k, α, the loss function and the films use the plain mean of ε, which is rough wherever ε₁ has unlike signs along the axes.

Further known sources of error: the limited number of empty bands.
